# Photoelasticity: MgHg2B12O21, polymorph F1

The nominal charges in MgHg2B12O21 are Mg +2, Hg +2, B +3 and O -2.

The state of this polymorph that was run is F1-1.

The modes are from r²SCAN+rVV10, and the response to a field from r²SCAN, in our DFT code.

A strain changes the refractive indices. The photoelastic tensor p is the slope of the inverse of ε∞ against the strain.

The relaxed cell was strained in each of the six ways, in both senses, with the atoms held at their fractional places. The stress in GPa, positive in tension, and the forces in eV/Å are from r²SCAN+rVV10 on a mesh of 5×4×4 k-points. ε∞ is from r²SCAN on a mesh of 4×3×3. Shears are engineering strains, and tensors are listed as xx, yy, zz, yz, xz and xy. Our DFT code returned:

```
strain xx +1%
stress 3.1242 1.2065 1.1941 0.2268 0.2719 0.0350
ε∞ 2.865461 2.997315 2.723758 0.149189 0.040704 0.009047
B1 0.01642 0.16429 0.11509
B2 -0.07978 0.03842 0.02326
B3 -0.03400 -0.03429 0.03537
B4 -0.03482 0.00485 0.00866
B5 -0.04588 0.04387 -0.10479
B6 -0.04737 0.11562 0.09429
B7 -0.11959 0.08659 -0.11632
B8 -0.00667 0.04287 0.08072
B9 0.05175 0.06625 0.00730
B10 0.00142 -0.14634 0.03751
B11 -0.11284 -0.06753 0.09795
B12 0.03600 0.13169 -0.01481
O1 -0.15012 -0.05222 -0.07755
O2 -0.30151 -0.06024 -0.08610
O3 -0.10966 0.02552 -0.13893
O4 0.35953 0.04952 -0.06546
O5 0.08319 -0.09475 0.02140
O6 -0.03043 0.13054 -0.07384
O7 -0.01891 -0.11637 0.08712
O8 0.16206 0.01323 -0.01652
O9 -0.10930 -0.09425 -0.01795
O10 0.27355 -0.12450 0.06226
O11 -0.15753 0.04980 0.07520
O12 -0.10347 -0.01285 -0.06758
O13 0.24132 -0.04751 0.05093
O14 0.20404 0.02423 -0.06390
O15 -0.20681 -0.08266 -0.01517
O16 0.00048 0.01813 0.00492
O17 0.05196 -0.04960 0.09472
O18 0.17120 -0.07652 0.04903
O19 -0.04376 -0.06250 0.04973
O20 0.18791 0.05648 -0.11842
O21 -0.03272 0.05991 0.06530
Mg1 -0.06984 0.00799 0.00276
Hg1 0.01835 -0.02538 -0.05126
Hg2 -0.04416 0.01780 -0.03497

strain xx -1%
stress -3.2813 -1.2639 -1.2712 -0.2419 -0.2827 -0.0309
ε∞ 2.852552 2.997602 2.732098 0.146582 0.041586 0.010280
B1 -0.02916 -0.18442 -0.12420
B2 0.09946 -0.04455 -0.03680
B3 0.04350 0.03931 -0.03652
B4 0.03785 -0.00754 -0.00646
B5 0.04381 -0.04897 0.10801
B6 0.06465 -0.12896 -0.09551
B7 0.12446 -0.08916 0.12396
B8 0.01298 -0.04653 -0.08810
B9 -0.05417 -0.07077 -0.00786
B10 0.00174 0.15842 -0.04287
B11 0.11907 0.06762 -0.10657
B12 -0.03736 -0.14791 0.01692
O1 0.16216 0.05860 0.08023
O2 0.32768 0.06562 0.09816
O3 0.10300 -0.02885 0.14065
O4 -0.39047 -0.05060 0.07684
O5 -0.08998 0.10364 -0.02489
O6 0.03297 -0.13675 0.07626
O7 0.02490 0.12515 -0.09115
O8 -0.17696 -0.01131 0.02590
O9 0.11609 0.10360 0.01917
O10 -0.29147 0.13738 -0.06190
O11 0.16017 -0.05181 -0.07837
O12 0.10736 0.01453 0.07265
O13 -0.25347 0.05406 -0.05659
O14 -0.21923 -0.03042 0.06878
O15 0.21319 0.08781 0.01460
O16 0.00153 -0.01822 -0.00398
O17 -0.05263 0.05155 -0.09679
O18 -0.18589 0.08587 -0.05832
O19 0.04272 0.06802 -0.05495
O20 -0.19713 -0.06257 0.12703
O21 0.01862 -0.06214 -0.06809
Mg1 0.08236 -0.00639 0.00342
Hg1 -0.01913 0.02671 0.04894
Hg2 0.05680 -0.01995 0.03834

strain yy +1%
stress 1.1997 4.4173 1.0039 -0.0903 -0.0158 0.1815
ε∞ 2.866652 3.013781 2.732761 0.152809 0.042172 0.010560
B1 -0.14273 -0.18282 -0.08927
B2 0.07842 0.05779 -0.03731
B3 0.03443 -0.10985 -0.00973
B4 -0.03132 0.02656 -0.02475
B5 0.11402 -0.00355 0.16898
B6 -0.02376 -0.08740 -0.13057
B7 0.18619 0.00382 0.16322
B8 0.07887 0.05505 -0.03544
B9 0.02751 -0.24118 0.10566
B10 0.08012 0.17612 -0.08326
B11 0.14012 0.16417 -0.13598
B12 -0.00946 -0.24481 0.04126
O1 -0.06569 0.07162 -0.17815
O2 -0.02254 -0.17354 0.01994
O3 0.01693 0.01348 0.00306
O4 0.01505 0.05271 -0.00203
O5 -0.03266 -0.27232 0.02730
O6 -0.08799 0.26938 -0.01734
O7 -0.10115 -0.18126 -0.00668
O8 -0.05285 0.23732 0.09518
O9 -0.18116 0.10529 0.18818
O10 0.05885 0.00584 0.11838
O11 -0.11817 -0.25928 0.14445
O12 0.03557 0.36134 -0.10937
O13 0.10553 0.36121 -0.07161
O14 0.00407 -0.44311 0.09188
O15 -0.07269 0.05823 -0.13388
O16 -0.00274 0.25628 -0.12754
O17 -0.13915 -0.34513 -0.02719
O18 0.00623 0.14490 -0.08669
O19 -0.01662 -0.16344 0.02525
O20 0.05579 0.09027 0.02031
O21 0.01357 0.14752 0.14221
Mg1 0.03315 -0.02711 -0.00373
Hg1 0.02125 0.02572 -0.04810
Hg2 -0.00497 0.05024 0.00332

strain yy -1%
stress -1.2709 -4.6679 -1.0760 0.1068 0.0152 -0.1924
ε∞ 2.851661 2.981499 2.723375 0.143017 0.040239 0.008831
B1 0.14559 0.20126 0.10301
B2 -0.08957 -0.06261 0.03464
B3 -0.03941 0.11523 0.01898
B4 0.03266 -0.02019 0.01915
B5 -0.12968 0.00084 -0.18490
B6 0.02756 0.09072 0.14104
B7 -0.20445 -0.00419 -0.17800
B8 -0.09461 -0.04447 0.03126
B9 -0.02514 0.27309 -0.11760
B10 -0.09124 -0.20295 0.09416
B11 -0.15603 -0.18701 0.15203
B12 0.01146 0.27562 -0.04996
O1 0.06817 -0.07692 0.19199
O2 0.02270 0.17819 -0.02460
O3 -0.01363 -0.01682 -0.00991
O4 -0.01543 -0.06120 -0.00315
O5 0.03481 0.27676 -0.02686
O6 0.09809 -0.27646 0.01440
O7 0.11066 0.18743 0.00822
O8 0.06224 -0.25214 -0.10182
O9 0.19851 -0.11425 -0.20664
O10 -0.06402 -0.00393 -0.12133
O11 0.13062 0.28672 -0.15966
O12 -0.03535 -0.40103 0.12385
O13 -0.11488 -0.39649 0.08162
O14 -0.00111 0.48250 -0.10557
O15 0.07801 -0.06178 0.14472
O16 0.00826 -0.26401 0.14530
O17 0.15521 0.36798 0.03352
O18 -0.00375 -0.16575 0.09454
O19 0.01673 0.16281 -0.02627
O20 -0.05692 -0.08419 -0.02194
O21 -0.01597 -0.15188 -0.15009
Mg1 -0.03654 0.03167 0.00955
Hg1 -0.02272 -0.02905 0.04386
Hg2 0.00921 -0.05342 0.00241

strain zz +1%
stress 1.2008 1.0181 2.0509 0.0951 0.3376 -0.0403
ε∞ 2.852286 2.992763 2.729805 0.150738 0.041643 0.009073
B1 0.08175 -0.02529 0.04103
B2 0.02795 -0.07826 -0.10091
B3 -0.03256 0.02397 0.01226
B4 0.04972 -0.02334 -0.02925
B5 -0.07847 -0.10276 -0.03327
B6 0.17099 -0.03701 0.12602
B7 -0.08033 -0.05050 -0.02557
B8 -0.04801 -0.00872 0.04665
B9 -0.06340 0.06561 -0.12487
B10 -0.01964 0.00483 0.03864
B11 -0.07934 -0.03642 0.05911
B12 -0.02719 0.03725 -0.02860
O1 0.03189 0.03139 -0.18457
O2 -0.01353 -0.11791 0.15916
O3 -0.22774 -0.07266 -0.25918
O4 0.02495 0.01034 -0.04811
O5 0.01583 -0.05876 -0.02841
O6 0.12556 0.02362 -0.12338
O7 0.12739 -0.03438 0.14318
O8 0.00737 -0.00379 -0.05291
O9 -0.01901 0.04816 0.04198
O10 0.00105 0.14863 0.17792
O11 -0.06889 0.00223 0.09810
O12 -0.06650 -0.04652 -0.14709
O13 0.03244 0.01658 -0.00247
O14 0.04275 -0.00163 -0.08616
O15 -0.09941 0.12264 -0.19923
O16 -0.04898 0.04139 0.08776
O17 0.14199 -0.03527 0.18891
O18 -0.00535 0.04848 -0.05499
O19 0.09867 -0.11599 0.09119
O20 0.00841 0.08088 0.14730
O21 -0.08995 0.14182 0.11392
Mg1 0.02198 0.04150 0.04978
Hg1 0.01565 -0.02578 -0.03817
Hg2 0.04198 -0.01427 -0.05582

strain zz -1%
stress -1.2642 -1.0610 -2.1372 -0.1043 -0.3590 0.0486
ε∞ 2.865631 3.002191 2.726221 0.145142 0.040662 0.010276
B1 -0.08980 0.02388 -0.03983
B2 -0.03362 0.08333 0.10354
B3 0.03421 -0.02897 -0.00627
B4 -0.05680 0.03021 0.03396
B5 0.08188 0.10676 0.03334
B6 -0.17855 0.03808 -0.13110
B7 0.08280 0.05248 0.02559
B8 0.05203 0.01580 -0.03422
B9 0.07333 -0.07205 0.13741
B10 0.01949 -0.00455 -0.03974
B11 0.08364 0.03540 -0.06285
B12 0.02999 -0.04332 0.03037
O1 -0.03263 -0.03364 0.18619
O2 0.01230 0.12401 -0.16745
O3 0.24744 0.07496 0.26208
O4 -0.02568 -0.01133 0.05042
O5 -0.01683 0.06267 0.02879
O6 -0.13056 -0.02254 0.12382
O7 -0.13223 0.03745 -0.14770
O8 -0.00921 0.00681 0.06000
O9 0.02242 -0.04787 -0.04453
O10 -0.00183 -0.15693 -0.18002
O11 0.06891 -0.00125 -0.09973
O12 0.06966 0.04912 0.15269
O13 -0.03269 -0.01719 0.00241
O14 -0.04429 -0.00025 0.08682
O15 0.10114 -0.13254 0.20457
O16 0.05027 -0.04565 -0.10570
O17 -0.14968 0.03660 -0.19336
O18 0.00756 -0.05354 0.05475
O19 -0.10766 0.12585 -0.09923
O20 -0.00136 -0.08555 -0.15838
O21 0.09387 -0.14733 -0.11218
Mg1 -0.02616 -0.04471 -0.05248
Hg1 -0.01640 0.02905 0.03231
Hg2 -0.04496 0.01680 0.06564

strain yz +2%
stress 0.4369 -0.2669 0.1612 2.5111 -0.0344 0.0956
ε∞ 2.867309 3.010993 2.737924 0.159092 0.039806 0.009655
B1 -0.07631 -0.23542 -0.10910
B2 0.08095 -0.12990 -0.11053
B3 0.15769 -0.04090 0.01681
B4 0.14945 0.02964 -0.03938
B5 -0.06421 0.31353 -0.29589
B6 0.18540 -0.17991 -0.02114
B7 0.03182 0.28166 -0.08204
B8 -0.07333 0.08274 -0.02688
B9 0.20297 0.24265 0.14132
B10 0.11884 -0.21290 -0.01049
B11 0.10244 -0.26346 -0.07671
B12 0.19442 0.18070 0.07428
O1 -0.15437 -0.43784 0.06645
O2 -0.07887 0.08676 -0.26324
O3 -0.06672 -0.09212 -0.19543
O4 0.04568 0.07627 -0.01789
O5 -0.28494 0.02540 -0.21306
O6 -0.19002 -0.07767 0.12983
O7 -0.14681 0.02652 -0.12293
O8 -0.10887 0.14267 0.01385
O9 0.04292 0.46828 0.13606
O10 -0.07308 0.25567 0.27894
O11 0.05930 0.42488 0.03567
O12 0.03310 -0.44160 -0.04795
O13 0.04788 -0.17086 0.07127
O14 0.10295 0.14666 -0.02396
O15 0.03262 -0.43136 0.28192
O16 0.11882 -0.21503 0.22555
O17 -0.08937 0.06279 -0.11684
O18 0.04863 -0.25153 0.08363
O19 -0.17074 0.07349 -0.32205
O20 -0.13252 0.06038 0.20092
O21 -0.10188 0.31700 0.28500
Mg1 -0.03271 0.03383 0.11022
Hg1 0.04432 -0.12735 -0.05566
Hg2 0.04455 -0.02358 -0.00059

strain yz -2%
stress -0.5000 0.1262 -0.2374 -2.5234 0.0204 -0.0889
ε∞ 2.851297 2.984949 2.718833 0.136757 0.042362 0.009464
B1 0.06932 0.25520 0.11463
B2 -0.10156 0.13875 0.12930
B3 -0.15950 0.03027 -0.00175
B4 -0.15046 -0.01896 0.02823
B5 0.05717 -0.28257 0.26909
B6 -0.18948 0.20676 0.04537
B7 -0.04471 -0.26444 0.06830
B8 0.07092 -0.06228 0.02551
B9 -0.19937 -0.23719 -0.13251
B10 -0.12389 0.20469 0.00814
B11 -0.10922 0.25946 0.07682
B12 -0.19103 -0.18181 -0.06842
O1 0.16182 0.43140 -0.04367
O2 0.08366 -0.06940 0.24292
O3 0.07506 0.08899 0.18959
O4 -0.04348 -0.09141 0.01332
O5 0.28095 -0.01306 0.21227
O6 0.18312 0.07650 -0.12871
O7 0.14609 -0.02434 0.11954
O8 0.11755 -0.14728 -0.01632
O9 -0.04044 -0.49085 -0.14052
O10 0.07965 -0.28260 -0.30510
O11 -0.04749 -0.42611 -0.04503
O12 -0.02156 0.44083 0.06261
O13 -0.05161 0.16136 -0.07056
O14 -0.10124 -0.14159 0.02818
O15 -0.02513 0.39650 -0.25139
O16 -0.11059 0.19924 -0.21729
O17 0.09300 -0.05826 0.11921
O18 -0.04407 0.23723 -0.07877
O19 0.16258 -0.05110 0.31403
O20 0.13184 -0.06851 -0.21422
O21 0.11296 -0.34305 -0.30942
Mg1 0.02885 -0.03399 -0.10886
Hg1 -0.04976 0.13998 0.05645
Hg2 -0.04993 0.02172 0.00896

strain xz +2%
stress 0.4832 -0.0570 0.6455 -0.0306 2.6948 0.3530
ε∞ 2.863006 3.003142 2.732618 0.147082 0.046681 0.010217
B1 0.24984 -0.02410 0.11849
B2 0.06372 0.10127 0.08492
B3 0.06044 0.14122 -0.01060
B4 -0.03385 0.16356 0.10120
B5 -0.18317 -0.03143 -0.19149
B6 0.13090 0.15637 0.28621
B7 -0.18792 0.00435 -0.14185
B8 0.13955 -0.06975 -0.07818
B9 0.01760 0.20963 -0.12407
B10 0.07866 0.14329 -0.05945
B11 0.20790 0.11325 -0.17052
B12 -0.04281 0.14216 -0.07120
O1 -0.18251 -0.16970 0.05819
O2 -0.14307 -0.11544 -0.08137
O3 -0.34717 -0.05668 -0.44676
O4 -0.25694 0.06843 0.08200
O5 0.05720 -0.18185 0.01875
O6 -0.21437 -0.10438 0.22452
O7 0.17931 -0.07945 0.25127
O8 -0.03508 -0.08000 0.04626
O9 -0.00555 0.00828 -0.02659
O10 0.17647 -0.03987 0.05569
O11 0.19476 0.00083 -0.16820
O12 -0.19030 -0.03628 -0.15361
O13 0.08140 -0.04500 0.10122
O14 -0.13795 -0.01522 0.13389
O15 -0.03833 0.04153 -0.21922
O16 0.01760 0.03989 -0.08319
O17 0.20472 -0.03478 0.26748
O18 0.12107 0.05656 0.00497
O19 0.10774 -0.11224 0.15271
O20 -0.17771 -0.12276 0.02936
O21 0.13097 -0.10623 -0.20224
Mg1 -0.00091 -0.04220 0.08299
Hg1 -0.06320 0.06702 0.04278
Hg2 0.02099 0.00982 0.08558

strain xz -2%
stress -0.6261 0.0046 -0.7476 0.0238 -2.7197 -0.3554
ε∞ 2.855753 2.992335 2.724257 0.148901 0.035731 0.009072
B1 -0.27427 0.01376 -0.12710
B2 -0.06105 -0.10587 -0.09058
B3 -0.05137 -0.14264 0.00371
B4 0.02209 -0.15945 -0.09073
B5 0.20567 0.03506 0.21814
B6 -0.15139 -0.16296 -0.31383
B7 0.21877 -0.00702 0.16674
B8 -0.11924 0.07210 0.07310
B9 -0.01706 -0.22832 0.14139
B10 -0.06341 -0.13039 0.04697
B11 -0.18092 -0.10547 0.14808
B12 0.05507 -0.16079 0.08301
O1 0.18509 0.16974 -0.04866
O2 0.15963 0.12807 0.07427
O3 0.38245 0.05937 0.46990
O4 0.24985 -0.06061 -0.07198
O5 -0.06566 0.20136 -0.01797
O6 0.19234 0.09770 -0.19864
O7 -0.20306 0.08619 -0.28073
O8 0.02364 0.07781 -0.03752
O9 0.00913 -0.00597 0.02755
O10 -0.17669 0.03907 -0.05321
O11 -0.18723 -0.00318 0.16605
O12 0.20165 0.04027 0.16182
O13 -0.09119 0.04998 -0.10865
O14 0.12118 0.01066 -0.12641
O15 0.03832 -0.04379 0.22466
O16 -0.01850 -0.04344 0.07511
O17 -0.22663 0.03602 -0.29591
O18 -0.12363 -0.05690 -0.00924
O19 -0.11841 0.12620 -0.16801
O20 0.16696 0.11244 -0.03752
O21 -0.12594 0.09664 0.19573
Mg1 -0.00665 0.04130 -0.07713
Hg1 0.05992 -0.06517 -0.04447
Hg2 -0.02947 -0.01169 -0.07799

strain xy +2%
stress 0.0121 0.3095 -0.1224 0.0835 0.3478 2.9623
ε∞ 2.860083 2.998264 2.726930 0.148466 0.042587 0.020045
B1 0.37799 -0.31215 -0.03819
B2 0.04601 0.20101 0.12748
B3 -0.12084 0.06715 0.12497
B4 0.00631 -0.08853 0.13961
B5 0.10403 0.26154 -0.05117
B6 0.21454 -0.04433 0.13034
B7 0.15521 0.32718 0.02946
B8 0.13693 0.20931 -0.12167
B9 0.14068 0.01729 0.20695
B10 -0.25991 0.28203 0.11480
B11 -0.13778 0.28130 0.09663
B12 0.29270 0.01839 0.15789
O1 -0.05998 -0.10186 -0.11949
O2 -0.17606 -0.09757 -0.11653
O3 0.02598 -0.02328 -0.08510
O4 0.04338 0.09033 0.04305
O5 -0.36146 -0.06508 -0.27683
O6 0.40536 -0.17553 -0.19412
O7 -0.28072 -0.17674 -0.14252
O8 0.05053 -0.06564 -0.10467
O9 -0.16706 -0.40671 -0.01111
O10 -0.25898 0.24412 0.01439
O11 0.07112 -0.40591 0.08210
O12 0.03189 -0.09168 0.06089
O13 -0.06688 0.39292 0.00163
O14 -0.05933 0.09793 0.08804
O15 -0.18508 -0.32952 0.12802
O16 0.14122 0.00653 0.14731
O17 -0.16496 -0.20367 -0.12269
O18 -0.12511 0.03397 0.05627
O19 -0.17596 -0.01266 -0.14941
O20 0.22070 0.07580 -0.14413
O21 0.13582 -0.09069 -0.17094
Mg1 -0.00733 0.04708 -0.00414
Hg1 -0.03704 0.03717 0.05819
Hg2 0.04409 0.00058 0.04468

strain xy -2%
stress -0.1197 -0.4378 0.0550 -0.1009 -0.3610 -2.9646
ε∞ 2.858637 2.997664 2.729599 0.147436 0.039597 -0.000817
B1 -0.35743 0.28372 0.03348
B2 -0.06707 -0.22232 -0.13719
B3 0.11350 -0.05392 -0.11966
B4 0.00160 0.08182 -0.14132
B5 -0.12716 -0.29581 0.04506
B6 -0.18580 0.03343 -0.12131
B7 -0.17289 -0.35037 -0.04227
B8 -0.15894 -0.22195 0.11570
B9 -0.14957 -0.02775 -0.21046
B10 0.23979 -0.25685 -0.10793
B11 0.13220 -0.26955 -0.08963
B12 -0.30874 -0.04633 -0.15922
O1 0.07675 0.10377 0.13412
O2 0.18247 0.10783 0.11860
O3 -0.02298 0.02243 0.08044
O4 -0.04582 -0.08840 -0.03867
O5 0.36557 0.09162 0.27834
O6 -0.38811 0.14680 0.18973
O7 0.30391 0.20199 0.14767
O8 -0.05408 0.05963 0.09768
O9 0.19382 0.43574 0.01080
O10 0.23145 -0.22220 -0.01460
O11 -0.05869 0.39361 -0.09312
O12 -0.02398 0.09904 -0.05297
O13 0.04770 -0.38693 -0.00573
O14 0.04827 -0.09692 -0.09174
O15 0.20872 0.35064 -0.12408
O16 -0.13844 -0.01174 -0.14436
O17 0.18092 0.22892 0.13308
O18 0.11207 -0.03289 -0.05392
O19 0.18573 0.01929 0.14771
O20 -0.22099 -0.08229 0.14787
O21 -0.13563 0.08498 0.16212
Mg1 0.00145 -0.04021 0.00813
Hg1 0.03653 -0.03485 -0.06073
Hg2 -0.04611 -0.00388 -0.04170
```

For the strain xx, ε∞ xx has the slope (2.865461 − 2.852552)/0.02 = 0.6454. The slope of the inverse is −ε∞⁻¹ (slope) ε∞⁻¹. Here and for the indices, ε∞ is the unstrained one of the permittivity's run, from a mesh of 4×3×3, whose xx, yy, zz, yz, xz and xy are 2.8599, 2.9983, 2.7282, 0.1483, 0.0407, 0.0092. With the light's pairs xx, yy, zz, yz, xz and xy as rows and the strains as columns, and averaged over the symmetry, p with the atoms held is:

```
-0.079  -0.091   0.082  -0.049  -0.021  -0.004
 0.003  -0.175   0.056  -0.066  -0.031  -0.001
 0.058  -0.057  -0.020  -0.058  -0.028   0.010
-0.019  -0.047  -0.036  -0.062   0.009  -0.003
 0.006  -0.010  -0.007   0.010  -0.034  -0.006
 0.007  -0.008   0.007   0.000  -0.002  -0.060
```

The strain's forces shift the atoms by the inverse of the force constants times those forces, and the Raman tensors turn the shifts into a further change of ε∞, 4π/V times their product. That adds:

```
 0.172   0.162   0.117   0.017  -0.022  -0.012
 0.097   0.185   0.093  -0.011  -0.005   0.025
 0.226   0.244   0.165  -0.040   0.013  -0.028
-0.057  -0.057  -0.074   0.026  -0.007   0.014
-0.040  -0.033  -0.018  -0.014   0.018   0.011
 0.036   0.013   0.008  -0.020  -0.014  -0.008
```

So the whole tensor is:

```
 0.093   0.071   0.198  -0.033  -0.043  -0.016
 0.100   0.011   0.149  -0.077  -0.036   0.024
 0.284   0.187   0.145  -0.097  -0.015  -0.018
-0.076  -0.105  -0.110  -0.036   0.002   0.011
-0.035  -0.042  -0.025  -0.004  -0.016   0.005
 0.043   0.005   0.015  -0.019  -0.016  -0.069
```

The strain yy was repeated from a mesh of 5×4×4, which returned these values of ε∞ for its two senses:

```
2.867739 3.014810 2.733231 0.153145 0.041790 0.010144
2.852605 2.982463 2.723781 0.143315 0.039896 0.008437
```

Its largest entry is p₃₁ = 0.284. The tests of the frequencies move the ions' part by up to 0.0009, and the Raman tensors' error by up to 0.0004. That repeat moves its column by up to 0.0009. In quadrature, and rounded up, that is ±0.002. The cutoff and the size of the strains weren't tested.

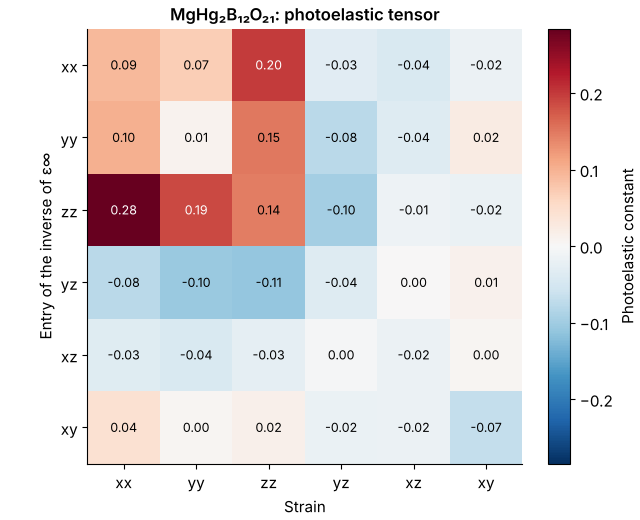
The photoelastic constants of polymorph F1 of MgHg2B12O21, with the atoms free: the change of each entry of the inverse of ε∞ for each strain.

The same stresses and forces give the elastic constants in GPa, with the atoms free:

```
110.5   46.8   48.7   19.7   31.5    2.9
 46.8  151.9   39.6   14.9    1.9   -8.4
 48.7   39.6   63.2   16.1   22.3    6.4
 19.7   14.9   16.1   26.2   16.5    7.0
 31.5    1.9   22.3   16.5   42.6   16.1
  2.9   -8.4    6.4    7.0   16.1   44.6
```

Their inverse gives the strains for a pressure of 1 GPa as -0.5714, -0.1898, -1.5920, 0.9668, 0.9960, -0.2803%. Through p, ε∞ then changes by 0.03689, 0.03556 and 0.03792 along x, y and z, and over 2n that is 0.01091, 0.01027 and 0.01148 in the index for each GPa.

Sound bends light in proportion to n⁶p²/ρv³. The density ρ is 3889 kg/m³, and the speed v of a compression along each axis, taken as √(C/ρ) with that axis's own constant, is 5331, 6251 and 4033 m/s. With the light's polarisation as rows and the sound's direction as columns, the figures in 10⁻¹⁵ s³/kg are:

```
0.34  0.12  3.61
0.46  0.00  2.35
2.78  0.75  1.67
```

That leaves out the coupling to shear waves along an axis of low symmetry.

The error bars are numerical, and rounded up. They leave out the functional's own error, which is usually the larger, and all effects of temperature.

These are this log's own runs. The modes and the unstrained crystal's tensors are from those of the earlier logs, whose wall times name their builds.

```
Our DFT code, r²SCAN+rVV10, the stress and forces of a strained cell: 36 atoms (P1 at rest), 5×4×4 k-points, 500 eV, 11 s (median of 12 runs) on one NVIDIA H100 GPU
Our DFT code, r²SCAN, ε∞ of a strained cell: 36 atoms (P1 at rest), 4×3×3 k-points, 500 eV, 48 s (median of 12 runs) on one NVIDIA H100 GPU; the unmoved cell's ε∞ took 5 s, but in a newer build
Our DFT code, r²SCAN, ε∞ of a strained cell, from a finer mesh: 36 atoms (P1 at rest), 5×4×4 k-points, 500 eV, 89 s (median of 2 runs) on one NVIDIA H100 GPU
```
